# Bound pairs of defects: Na4SrTe2F2, polymorph F1

The nominal charges in Na4SrTe2F2 are Na +1, Sr +2, Te -2 and F -1.

Defects of opposite charge attract, and two antisites that undo each other can sit side by side. So the cheapest neutral exchanges or pairs of vacancies were put in one cell and relaxed, the first on its chosen site and the second on the nearest site of its kind. A vacancy near its own interstitial wasn't tried. Such a pair may heal, but where it doesn't it can be much cheaper than the two apart. Such a cell is neutral, but its dipole still meets its images. That is taken away as for two point charges, of the size that the two have when apart, in the static permittivity, and half of it joins the error bar, taken at their nominal charges if those are larger.

The supercell of 72 atoms, the settings of VASP's r²SCAN+rVV10, the formation energy and the crystal's chemical potentials are those of the native point defects. There the perfect cell's energy was −827.7113 eV, and HSE06's band edges gave E_v = 1.990 eV and a gap of 3.23 eV.

## The Na-on-Sr antisite with the Sr-on-Na antisite

The two sites are 3.67 Å apart in the perfect crystal. VASP printed this energy after each step of the relaxation, in eV, and then these last iterations.

```
   1 F= -.82652039E+03 E0= -.82652039E+03  d E =-.658291E-28
   1 F= -.82684444E+03 E0= -.82684444E+03  d E =-.826844E+03
   2 F= -.82692517E+03 E0= -.82692517E+03  d E =-.826925E+03
   3 F= -.82698622E+03 E0= -.82698622E+03  d E =-.826986E+03
   4 F= -.82700340E+03 E0= -.82700340E+03  d E =-.827003E+03
   5 F= -.82701459E+03 E0= -.82701459E+03  d E =-.827015E+03
   6 F= -.82701908E+03 E0= -.82701908E+03  d E =-.827019E+03
   7 F= -.82702425E+03 E0= -.82702425E+03  d E =-.827024E+03
   8 F= -.82702548E+03 E0= -.82702548E+03  d E =-.827025E+03
   9 F= -.82702968E+03 E0= -.82702968E+03  d E =-.827030E+03
  10 F= -.82703064E+03 E0= -.82703064E+03  d E =-.827031E+03
  11 F= -.82703232E+03 E0= -.82703232E+03  d E =-.827032E+03
  12 F= -.82703142E+03 E0= -.82703142E+03  d E =-.827031E+03
  13 F= -.82703340E+03 E0= -.82703340E+03  d E =-.827033E+03
  14 F= -.82703345E+03 E0= -.82703345E+03  d E =-.827033E+03
  15 F= -.82703520E+03 E0= -.82703520E+03  d E =-.827035E+03
  16 F= -.82703158E+03 E0= -.82703158E+03  d E =-.827032E+03
   1 F= -.82703565E+03 E0= -.82703565E+03  d E =-.719525E-28

       N       E                     dE             d eps       ncg     rms          rms(c)
...
DAV:   4    -0.827036272277E+03    0.77648E-02   -0.75667E-02   592   0.780E-01    0.353E-01
DAV:   5    -0.827036641620E+03   -0.36934E-03   -0.17881E-02   656   0.325E-01    0.315E-01
DAV:   6    -0.827036165265E+03    0.47636E-03   -0.20502E-03   576   0.153E-01    0.183E-01
DAV:   7    -0.827035857019E+03    0.30825E-03   -0.65222E-04   440   0.115E-01    0.801E-02
DAV:   8    -0.827035649120E+03    0.20790E-03   -0.32042E-04   360   0.108E-01    0.326E-02
DAV:   9    -0.827035653751E+03   -0.46313E-05   -0.40636E-04   408   0.586E-02
   1 F= -.82703565E+03 E0= -.82703565E+03  d E =-.719525E-28

  free  energy   TOTEN  =      -827.03565375 eV
  energy  without entropy=     -827.03565375  energy(sigma->0) =     -827.03565375
```

With the other k-point the same atoms gave this.

```
   1 F= -.82696531E+03 E0= -.82696531E+03  d E =-.153880E-14
```

Among the native defects, the two relaxed states gave these values.

| State | E_defect − E_perfect (eV) | Far atoms' constant (V) | E_corr (eV) | E_f against the pure elements, at E_F = 0 (eV) |
|---|---|---|---|---|
| Na-on-Sr antisite at −1 | 16.866 | 0.053 | 0.241 | 3.57 |
| Sr-on-Na antisite at +1 | −16.150 | −0.071 | 0.259 | −2.35 |

The pair's cell lies −827.0357 − (−827.7113) = 0.676 eV from the perfect one, and its largest force ended at 0.037 eV/Å. The relaxation and the second sampling of k took 18 min of wall time on 16 CPU cores. Far apart the two are cheapest at charges −1 and +1, where they cost (16.866) + (0.241) + (−16.150) + (0.259) = 1.216 eV, counting each one's difference and its correction. Two such point charges attract by 0.446 eV among their images and by 0.421 eV alone, so +0.026 eV is added to the pair's cell. Their binding energy is 1.216 − (0.701) = 0.51 ± 0.04 eV, where a positive value means that they attract. The error bar covers the k-points, the corrections and the three relaxations, and leaves out strain between images and the functional. An exchange adds and removes nothing, so the pair costs 0.70 eV under any conditions.

## The F vacancy with the Na vacancy

The two sites are 2.21 Å apart in the perfect crystal. VASP printed this energy after each step of the relaxation, in eV, and then these last iterations.

```
   1 F= -.81405542E+03 E0= -.81405542E+03  d E =-.177222E-24
   1 F= -.81441782E+03 E0= -.81441782E+03  d E =-.814418E+03
   2 F= -.81448330E+03 E0= -.81448330E+03  d E =-.814483E+03
   3 F= -.81458485E+03 E0= -.81458485E+03  d E =-.814585E+03
   4 F= -.81459691E+03 E0= -.81459691E+03  d E =-.814597E+03
   5 F= -.81461296E+03 E0= -.81461296E+03  d E =-.814613E+03
   6 F= -.81461427E+03 E0= -.81461427E+03  d E =-.814614E+03
   7 F= -.81461783E+03 E0= -.81461783E+03  d E =-.814618E+03
   8 F= -.81461909E+03 E0= -.81461909E+03  d E =-.814619E+03
   9 F= -.81462066E+03 E0= -.81462066E+03  d E =-.814621E+03
  10 F= -.81462065E+03 E0= -.81462065E+03  d E =-.814621E+03
  11 F= -.81462159E+03 E0= -.81462159E+03  d E =-.814622E+03
   1 F= -.81462183E+03 E0= -.81462183E+03  d E =-.102298E-29

       N       E                     dE             d eps       ncg     rms          rms(c)
...
DAV:   2    -0.814653715737E+03    0.83182E-01   -0.30125E-01   528   0.143E+00    0.983E-01
DAV:   3    -0.814623840637E+03    0.29875E-01   -0.85810E-02   616   0.774E-01    0.478E-01
DAV:   4    -0.814621814091E+03    0.20265E-02   -0.27862E-02   576   0.432E-01    0.243E-01
DAV:   5    -0.814622098188E+03   -0.28410E-03   -0.65731E-03   704   0.173E-01    0.229E-01
DAV:   6    -0.814621951978E+03    0.14621E-03   -0.60821E-04   440   0.103E-01    0.117E-01
DAV:   7    -0.814621827279E+03    0.12470E-03   -0.27507E-04   352   0.931E-02
   1 F= -.81462183E+03 E0= -.81462183E+03  d E =-.102298E-29

  free  energy   TOTEN  =      -814.62182728 eV
  energy  without entropy=     -814.62182728  energy(sigma->0) =     -814.62182728
```

With the other k-point the same atoms gave this.

```
   1 F= -.81455932E+03 E0= -.81455932E+03  d E =-.162171E-46
```

Among the native defects, the two relaxed states gave these values.

| State | E_defect − E_perfect (eV) | Far atoms' constant (V) | E_corr (eV) | E_f against the pure elements, at E_F = 0 (eV) |
|---|---|---|---|---|
| F vacancy at +1 | 5.176 | 0.050 | 0.138 | 4.45 |
| Na vacancy at −1 | 8.041 | 0.058 | 0.246 | 3.01 |

The pair's cell lies −814.6218 − (−827.7113) = 13.089 eV from the perfect one, and its largest force ended at 0.028 eV/Å. The relaxation and the second sampling of k took 26 min of wall time on 16 CPU cores. Far apart the two are cheapest at charges +1 and −1, where they cost (5.176) + (0.138) + (8.041) + (0.246) = 13.601 eV, counting each one's difference and its correction. Two such point charges attract by 0.713 eV among their images and by 0.705 eV alone, so +0.008 eV is added to the pair's cell. Their binding energy is 13.601 − (13.098) = 0.50 ± 0.05 eV, where a positive value means that they attract. The error bar covers the k-points, the corrections and the three relaxations, and leaves out strain between images and the functional. With the removed atoms returned to their reservoirs, the pair costs 1.02 eV when F-rich and 0.98 eV when F-poor.

At the undoped crystal's Fermi level at 600 K a lone defect can take another charge. In their lowest charges there, the two cost 1.52 eV when F-rich and 1.40 eV when F-poor, so against those the neutral pair is bound by 0.50 and 0.42 eV. A charged pair wasn't tried, and could bind more.

## The Sr vacancy with the Te vacancy

The two sites are 3.38 Å apart in the perfect crystal. VASP printed this energy after each step of the relaxation, in eV, and then these last iterations.

```
   1 F= -.77880383E+03 E0= -.77880383E+03  d E =-.431772E-36
   1 F= -.77975499E+03 E0= -.77975499E+03  d E =-.779755E+03
   2 F= -.78007527E+03 E0= -.78007527E+03  d E =-.780075E+03
   3 F= -.78033486E+03 E0= -.78033486E+03  d E =-.780335E+03
   4 F= -.78034256E+03 E0= -.78034256E+03  d E =-.780343E+03
   5 F= -.78041113E+03 E0= -.78041113E+03  d E =-.780411E+03
   6 F= -.78041652E+03 E0= -.78041652E+03  d E =-.780417E+03
   7 F= -.78042570E+03 E0= -.78042570E+03  d E =-.780426E+03
   8 F= -.78042680E+03 E0= -.78042680E+03  d E =-.780427E+03
   9 F= -.78043028E+03 E0= -.78043028E+03  d E =-.780430E+03
  10 F= -.78043067E+03 E0= -.78043067E+03  d E =-.780431E+03
  11 F= -.78043229E+03 E0= -.78043229E+03  d E =-.780432E+03
   1 F= -.78043173E+03 E0= -.78043173E+03  d E =-.546873E-38

       N       E                     dE             d eps       ncg     rms          rms(c)
...
DAV:   2    -0.780493272546E+03    0.10825E+00   -0.62198E-01   532   0.232E+00    0.128E+00
DAV:   3    -0.780440416839E+03    0.52856E-01   -0.11429E-01   664   0.112E+00    0.720E-01
DAV:   4    -0.780431537234E+03    0.88796E-02   -0.64881E-02   584   0.816E-01    0.310E-01
DAV:   5    -0.780432225452E+03   -0.68822E-03   -0.18899E-02   624   0.344E-01    0.342E-01
DAV:   6    -0.780431847039E+03    0.37841E-03   -0.21491E-03   584   0.160E-01    0.202E-01
DAV:   7    -0.780431729846E+03    0.11719E-03   -0.56575E-04   456   0.986E-02
   1 F= -.78043173E+03 E0= -.78043173E+03  d E =-.546873E-38

  free  energy   TOTEN  =      -780.43172985 eV
  energy  without entropy=     -780.43172985  energy(sigma->0) =     -780.43172985
```

With the other k-point the same atoms gave this.

```
   1 F= -.78037992E+03 E0= -.78037992E+03  d E =-.839171E-19
```

Among the native defects, the two relaxed states gave these values.

| State | E_defect − E_perfect (eV) | Far atoms' constant (V) | E_corr (eV) | E_f against the pure elements, at E_F = 0 (eV) |
|---|---|---|---|---|
| Sr vacancy at −2 | 25.388 | 0.121 | 0.993 | 7.57 |
| Te vacancy at +2 | 21.928 | 0.202 | 0.347 | 1.01 |

The pair's cell lies −780.4317 − (−827.7113) = 47.280 eV from the perfect one, and its largest force ended at 0.037 eV/Å. The relaxation and the second sampling of k took 18 min of wall time on 16 CPU cores. Far apart the two are cheapest at charges −2 and +2, where they cost (25.388) + (0.993) + (21.928) + (0.347) = 48.657 eV, counting each one's difference and its correction. Two such point charges attract by 1.910 eV among their images and by 1.812 eV alone, so +0.098 eV is added to the pair's cell. Their binding energy is 48.657 − (47.377) = 1.28 ± 0.15 eV, where a positive value means that they attract. The error bar covers the k-points, the corrections and the three relaxations, and leaves out strain between images and the functional. With the removed atoms returned to their reservoirs, the pair costs 3.19 eV when F-rich and 3.26 eV when F-poor.

At the undoped crystal's Fermi level at 600 K a lone defect can take another charge. In their lowest charges there, the two cost 4.46 eV when F-rich and 3.68 eV when F-poor, so against those the neutral pair is bound by 1.28 and 0.42 eV. A charged pair wasn't tried, and could bind more.

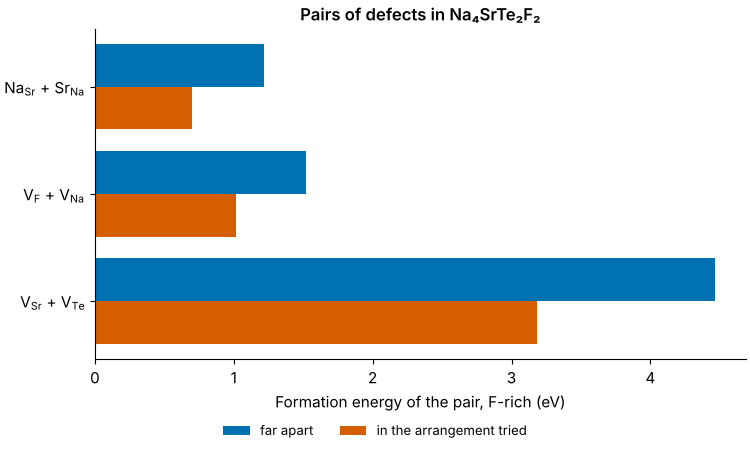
Each neutral pair's formation energy with its two defects far apart, and with the second on the nearest site of its kind to the first one's chosen site, which needn't be the closest pair in the crystal. The difference is their binding energy. A subscript is the site. The condition matters only to a pair of vacancies.

One arrangement of each pair was tried: the first defect on its chosen site, and the second on the nearest to that, which needn't be its own best. Another may bind more strongly.
